# Thermal conductivity of the lattice: PoPtO3, polymorph S1

The DFT runs are in VASP (r²SCAN+rVV10).

The nominal charges in PoPtO3 are Po +2, Pt +4 and O -2.

The potential here is PET-MAD (pet-mad-s v1.6.0), an open one that learned r²SCAN and covers these elements. It has no spin–orbit coupling, and no bar covers that. Po is given a mass of 208.98, and the heat and damage of radioactive decay are left out.

Phonons carry heat in two ways. Each mode travels as a particle until it is scattered, which gives κ = Σ c·v·v·τ/V from its heat capacity c, group velocity v and lifetime τ. Where branches lie closer together than their widths, heat also passes between them like a wave. That second part, the coherence, comes from the terms of the Green–Kubo formula that join two different branches at one wave vector, each weighted by a Lorentzian of their difference in frequency with the sum of their widths. It is negligible in simple crystals, but its share grows with temperature, and it can dominate in large or soft cells. Both need the modes' widths, and so the cubic part of the energy.

## Polymorph S1

The structure (20 atoms in the primitive cell) is at rest in the potential, and its harmonic constants come from a supercell of 320 atoms.

### How anharmonic it is

Six supercells were drawn at each temperature from the harmonic phonons' own distribution of displacements, with zero-point motion and without modes under 0.3 THz. The measure is the rms of the force that the harmonic constants miss, over the rms of the whole force. Perturbation theory is taken here to be rough where that passes 0.4.

| T (K) | All atoms | O | Pt | Po |
| --- | --- | --- | --- | --- |
| 100 | 0.165 | 0.152 | 0.155 | 0.235 |
| 300 | 0.221 | 0.216 | 0.200 | 0.269 |
| 600 | 0.297 | 0.307 | 0.256 | 0.335 |

### Third-order force constants

Each atom of the primitive cell was moved by ±0.03 Å along each axis, together with each atom within 5.36 Å of it, in a supercell of 120 atoms. That took 32,688 supercells. From the force F on a third atom, Φ = −[F(+,+) − F(+,−) − F(−,+) + F(−,−)]/(4h²), where h is the step. The constants were kept for the 20,724 ordered sets of three atoms, the first in the primitive cell, that all lie within that range of one another. They should not depend on the order of the three, and averaging over the orders changed them by 0.20%. They should also sum to zero over any one atom, since moving the whole crystal costs nothing. The cut-off breaks that rule slightly, and restoring it changed them by 2.28%.

### Widths

A mode decays into two others, or merges with one, at a rate given by the golden rule, and its width is that rate over 2π. The sum runs over a mesh of 350 wave vectors, of which 176 are distinct, with tetrahedra for the conservation of energy. Natural isotopes add a width that doesn't depend on temperature. Widths here are full widths in THz, and a lifetime is τ = 1/(2π × width). These are the optical modes at Γ. The rule fails for a mode that is wider than its frequency, and overstates the isotopes' width in a flat branch. No separate long-range electric term is added to the phonons, so the splitting of longitudinal from transverse optical modes is missing at Γ and rough near it.

| Mode | THz | Width at 100 K | 300 K | 600 K | From isotopes | Lifetime at 300 K (ps) |
| --- | --- | --- | --- | --- | --- | --- |
| 4 | 1.69 | 0.0036 | 0.0140 | 0.0293 | 0.0000 | 11.3 |
| 5 | 1.82 | 0.0037 | 0.0147 | 0.0312 | 0.0000 | 10.8 |
| 6 | 1.89 | 0.0042 | 0.0158 | 0.0331 | 0.0001 | 10.1 |
| 7 | 1.91 | 0.0063 | 0.0250 | 0.0543 | 0.0000 | 6.35 |
| 8 | 2.16 | 0.0025 | 0.0104 | 0.0223 | 0.0002 | 15.0 |
| 9 | 2.26 | 0.0025 | 0.0111 | 0.0240 | 0.0000 | 14.3 |
| 10 | 2.69 | 0.0091 | 0.0324 | 0.0668 | 0.0001 | 4.89 |
| 11 | 3.08 | 0.0029 | 0.0130 | 0.0280 | 0.0002 | 12.1 |
| 12 | 3.15 | 0.0050 | 0.0206 | 0.0448 | 0.0001 | 7.67 |
| 13 | 3.42 | 0.0116 | 0.0421 | 0.0872 | 0.0000 | 3.78 |
| 14 | 3.60 | 0.0090 | 0.0315 | 0.0664 | 0.0000 | 5.05 |
| 15 | 3.63 | 0.0158 | 0.0619 | 0.1311 | 0.0000 | 2.57 |
| 16 | 3.66 | 0.0047 | 0.0212 | 0.0473 | 0.0000 | 7.49 |
| 17 | 3.71 | 0.0061 | 0.0252 | 0.0549 | 0.0000 | 6.31 |
| 18 | 4.32 | 0.0117 | 0.0368 | 0.0755 | 0.0003 | 4.29 |
| 19 | 4.50 | 0.0093 | 0.0352 | 0.0749 | 0.0000 | 4.51 |
| 20 | 4.77 | 0.0114 | 0.0428 | 0.0903 | 0.0002 | 3.70 |
| 21 | 4.79 | 0.0217 | 0.0824 | 0.1724 | 0.0005 | 1.92 |
| 22 | 4.92 | 0.0169 | 0.0584 | 0.1201 | 0.0002 | 2.72 |
| 23 | 4.95 | 0.0098 | 0.0380 | 0.0816 | 0.0000 | 4.18 |
| 24 | 5.23 | 0.0154 | 0.0585 | 0.1254 | 0.0000 | 2.72 |
| 25 | 5.28 | 0.0142 | 0.0506 | 0.1051 | 0.0001 | 3.14 |
| 26 | 5.39 | 0.0151 | 0.0564 | 0.1197 | 0.0001 | 2.82 |
| 27 | 6.05 | 0.0143 | 0.0481 | 0.0999 | 0.0002 | 3.30 |
| 28 | 6.27 | 0.0193 | 0.0743 | 0.1570 | 0.0003 | 2.13 |
| 29 | 6.37 | 0.0247 | 0.0870 | 0.1817 | 0.0011 | 1.81 |
| 30 | 6.39 | 0.0242 | 0.0864 | 0.1805 | 0.0011 | 1.82 |
| 31 | 6.86 | 0.0221 | 0.0680 | 0.1380 | 0.0011 | 2.30 |
| 32 | 7.41 | 0.0245 | 0.0897 | 0.1886 | 0.0000 | 1.77 |
| 33 | 8.64 | 0.1482 | 0.5690 | 1.2048 | 0.0000 | 0.280 |
| 34 | 9.35 | 0.0988 | 0.3845 | 0.8103 | 0.0003 | 0.414 |
| 35 | 11.45 | 0.1254 | 0.3860 | 0.7905 | 0.0012 | 0.411 |
| 36 | 11.61 | 0.2079 | 0.5011 | 0.9826 | 0.0011 | 0.317 |
| 37 | 11.68 | 0.0464 | 0.1629 | 0.3381 | 0.0011 | 0.971 |
| 38 | 12.71 | 0.0609 | 0.1760 | 0.3558 | 0.0015 | 0.897 |
| 39 | 13.53 | 0.1917 | 0.4464 | 0.8719 | 0.0027 | 0.354 |
| 40 | 14.27 | 0.0365 | 0.0994 | 0.1985 | 0.0042 | 1.54 |
| 41 | 14.60 | 0.0772 | 0.1973 | 0.3904 | 0.0016 | 0.800 |
| 42 | 14.60 | 0.0265 | 0.0966 | 0.2011 | 0.0057 | 1.56 |
| 43 | 14.63 | 0.0528 | 0.1610 | 0.3269 | 0.0070 | 0.948 |
| 44 | 15.31 | 0.0797 | 0.2022 | 0.3990 | 0.0018 | 0.780 |
| 45 | 15.33 | 0.0874 | 0.2274 | 0.4502 | 0.0027 | 0.692 |
| 46 | 15.37 | 0.0873 | 0.2224 | 0.4384 | 0.0036 | 0.704 |
| 47 | 15.45 | 0.1789 | 0.4069 | 0.7862 | 0.0018 | 0.389 |
| 48 | 15.53 | 0.0656 | 0.1707 | 0.3372 | 0.0019 | 0.922 |
| 49 | 16.08 | 0.0791 | 0.2303 | 0.4630 | 0.0000 | 0.691 |
| 50 | 16.22 | 0.3379 | 0.7968 | 1.5509 | 0.0019 | 0.199 |
| 51 | 16.71 | 0.0717 | 0.1773 | 0.3457 | 0.0040 | 0.878 |
| 52 | 16.86 | 0.0791 | 0.1912 | 0.3716 | 0.0041 | 0.815 |
| 53 | 17.20 | 0.0831 | 0.1923 | 0.3701 | 0.0045 | 0.809 |
| 54 | 17.35 | 0.0744 | 0.1690 | 0.3241 | 0.0019 | 0.931 |
| 55 | 17.37 | 0.1026 | 0.2241 | 0.4267 | 0.0069 | 0.689 |
| 56 | 17.49 | 0.1084 | 0.2386 | 0.4554 | 0.0032 | 0.658 |
| 57 | 18.09 | 0.2416 | 0.4871 | 0.9122 | 0.0031 | 0.325 |
| 58 | 18.43 | 0.1419 | 0.2824 | 0.5273 | 0.0137 | 0.538 |
| 59 | 18.48 | 0.1579 | 0.3242 | 0.6088 | 0.0122 | 0.473 |
| 60 | 18.77 | 0.1627 | 0.3413 | 0.6425 | 0.0000 | 0.466 |

Over the whole mesh at 300 K, with the branches numbered by frequency and the means weighted by heat capacity:

| Branch | Mean THz | Heat capacity (kJ/(m³ K)) | Mean speed (km/s) | Mean width (THz) | Particle conductivity (mW/(m K)) |
| --- | --- | --- | --- | --- | --- |
| 1 | 1.18 | 47.0 | 1.424 | 0.0080 | 1009.7 |
| 2 | 1.36 | 46.9 | 1.276 | 0.0094 | 815.6 |
| 3 | 1.63 | 46.9 | 1.173 | 0.0119 | 666.9 |
| 4 | 1.81 | 46.9 | 1.014 | 0.0126 | 257.4 |
| 5 | 2.02 | 46.8 | 0.946 | 0.0140 | 231.8 |
| 6 | 2.14 | 46.8 | 0.608 | 0.0142 | 91.5 |
| 7 | 2.26 | 46.7 | 0.617 | 0.0154 | 84.4 |
| 8 | 2.39 | 46.7 | 0.859 | 0.0158 | 145.9 |
| 9 | 2.62 | 46.6 | 0.827 | 0.0172 | 121.0 |
| 10 | 2.77 | 46.5 | 0.700 | 0.0196 | 70.5 |
| 11 | 2.94 | 46.4 | 0.725 | 0.0210 | 82.1 |
| 12 | 3.03 | 46.3 | 0.687 | 0.0211 | 74.1 |
| 13 | 3.28 | 46.2 | 0.859 | 0.0257 | 86.2 |
| 14 | 3.35 | 46.1 | 0.847 | 0.0254 | 82.5 |
| 15 | 3.55 | 46.0 | 0.993 | 0.0303 | 93.9 |
| 16 | 3.73 | 45.9 | 0.936 | 0.0333 | 81.3 |
| 17 | 4.03 | 45.7 | 0.851 | 0.0384 | 65.8 |
| 18 | 4.18 | 45.5 | 0.792 | 0.0396 | 50.8 |
| 19 | 4.34 | 45.4 | 0.693 | 0.0436 | 32.9 |
| 20 | 4.46 | 45.3 | 0.872 | 0.0476 | 54.3 |
| 21 | 4.66 | 45.1 | 0.706 | 0.0564 | 27.5 |
| 22 | 4.77 | 45.0 | 0.636 | 0.0571 | 22.2 |
| 23 | 5.02 | 44.8 | 0.709 | 0.0588 | 24.0 |
| 24 | 5.14 | 44.7 | 0.752 | 0.0604 | 24.8 |
| 25 | 5.53 | 44.3 | 0.750 | 0.0610 | 25.8 |
| 26 | 5.65 | 44.2 | 0.585 | 0.0571 | 17.1 |
| 27 | 5.85 | 44.0 | 0.607 | 0.0592 | 17.2 |
| 28 | 5.98 | 43.8 | 0.742 | 0.0675 | 22.6 |
| 29 | 6.47 | 43.3 | 0.536 | 0.0833 | 9.3 |
| 30 | 6.52 | 43.2 | 0.597 | 0.0853 | 11.3 |
| 31 | 6.98 | 42.6 | 0.638 | 0.0939 | 11.4 |
| 32 | 7.17 | 42.4 | 0.608 | 0.1027 | 9.1 |
| 33 | 9.86 | 38.5 | 3.458 | 0.3455 | 84.9 |
| 34 | 10.65 | 37.3 | 3.399 | 0.3116 | 80.7 |
| 35 | 11.35 | 36.1 | 2.588 | 0.2805 | 52.6 |
| 36 | 11.72 | 35.5 | 2.321 | 0.2717 | 45.3 |
| 37 | 12.74 | 33.8 | 1.966 | 0.2460 | 30.9 |
| 38 | 13.03 | 33.3 | 1.621 | 0.2456 | 21.4 |
| 39 | 13.57 | 32.4 | 1.685 | 0.2647 | 21.8 |
| 40 | 13.87 | 31.8 | 1.507 | 0.2121 | 20.8 |
| 41 | 14.25 | 31.2 | 0.870 | 0.2023 | 7.4 |
| 42 | 14.36 | 31.0 | 0.788 | 0.1850 | 7.1 |
| 43 | 14.48 | 30.8 | 0.725 | 0.1919 | 5.5 |
| 44 | 14.56 | 30.6 | 0.911 | 0.2205 | 7.7 |
| 45 | 14.81 | 30.2 | 1.186 | 0.2103 | 14.8 |
| 46 | 14.94 | 30.0 | 1.233 | 0.2356 | 16.2 |
| 47 | 15.15 | 29.6 | 0.916 | 0.2715 | 5.9 |
| 48 | 15.26 | 29.4 | 0.842 | 0.2752 | 5.1 |
| 49 | 16.45 | 27.3 | 0.798 | 0.3765 | 2.8 |
| 50 | 16.52 | 27.2 | 0.778 | 0.4064 | 2.7 |
| 51 | 16.91 | 26.6 | 0.860 | 0.2237 | 6.8 |
| 52 | 17.06 | 26.3 | 0.932 | 0.2493 | 6.9 |
| 53 | 17.44 | 25.7 | 0.831 | 0.2280 | 6.0 |
| 54 | 17.53 | 25.5 | 0.698 | 0.2308 | 3.7 |
| 55 | 17.69 | 25.2 | 0.571 | 0.2389 | 2.5 |
| 56 | 17.80 | 25.0 | 0.646 | 0.2599 | 2.7 |
| 57 | 18.21 | 24.4 | 0.679 | 0.3007 | 2.5 |
| 58 | 18.37 | 24.1 | 0.511 | 0.2935 | 1.4 |
| 59 | 18.52 | 23.8 | 0.340 | 0.3425 | 0.5 |
| 60 | 18.61 | 23.7 | 0.298 | 0.3528 | 0.4 |

The heat capacity comes to 2.28 MJ/(m³ K), and the last column to 4.89 W/(m K). The mean mode moves at 0.99 km/s and has a width of 0.12 THz, against a mean spacing between branches of 18.76/60 = 0.31 THz. Weighted by the particle conductivity, the median speed is 1.68 km/s, the median lifetime 14 ps and the median mean free path 20 nm.

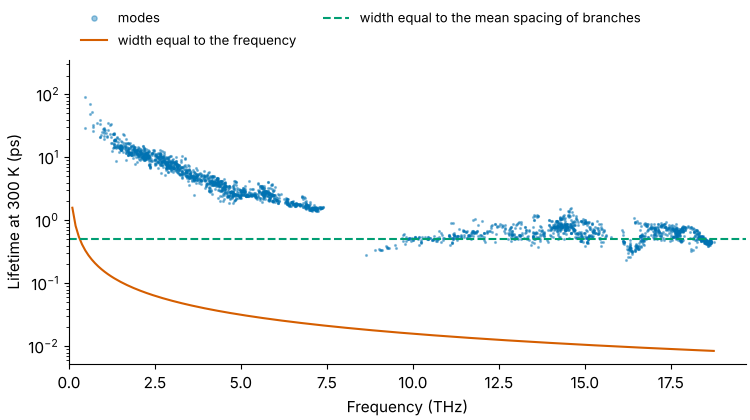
The lifetimes at 300 K of 2,500 modes of S1, picked at random from the mesh's distinct wave vectors. Modes below the dashed line overlap their neighbours, as do some above it where branches crowd. Below the solid line a mode would hardly oscillate, and none of those drawn lies there.

### The conductivity

Conductivities are in W/(m K). x, y and z are the Cartesian axes in which the conventional cell's unit vectors are a = (0.000, 0.000, −1.000), b = (0.000, 1.000, 0.000), c = (1.000, 0.000, 0.001).

| T (K) | xx | yy | zz | yz | xz | xy | Mean as particles | Mean between branches | Mean in total | Width ÷ frequency, capped at 100%, mean by heat capacity |
| --- | --- | --- | --- | --- | --- | --- | --- | --- | --- | --- |
| 50 | 26.878 | 59.498 | 43.270 | −0.160 | −0.676 | 0.726 | 43.177 | 0.039 | 43.216 | 0.1% |
| 100 | 10.524 | 23.479 | 16.658 | −0.051 | −0.214 | 0.213 | 16.754 | 0.133 | 16.887 | 0.3% |
| 150 | 6.649 | 14.818 | 10.440 | −0.028 | −0.122 | 0.119 | 10.434 | 0.202 | 10.636 | 0.5% |
| 200 | 4.892 | 10.917 | 7.643 | −0.018 | −0.083 | 0.082 | 7.567 | 0.250 | 7.817 | 0.8% |
| 300 | 3.250 | 7.285 | 5.060 | −0.009 | −0.051 | 0.050 | 4.888 | 0.311 | 5.198 | 1.3% |
| 400 | 2.478 | 5.561 | 3.854 | −0.006 | −0.037 | 0.036 | 3.618 | 0.346 | 3.964 | 1.7% |
| 500 | 2.031 | 4.550 | 3.157 | −0.004 | −0.029 | 0.028 | 2.876 | 0.371 | 3.246 | 2.2% |
| 600 | 1.740 | 3.885 | 2.703 | −0.003 | −0.024 | 0.023 | 2.388 | 0.388 | 2.776 | 2.7% |
| 750 | 1.456 | 3.225 | 2.257 | −0.002 | −0.019 | 0.018 | 1.904 | 0.408 | 2.312 | 3.4% |
| 900 | 1.270 | 2.787 | 1.964 | −0.001 | −0.015 | 0.015 | 1.585 | 0.422 | 2.007 | 4.0% |

At 300 K the principal values are 3.25, 5.06 and 7.29, and the terms between branches give 6% of the mean. From 300 to 600 K the mean goes as T to the power −0.90, where particles with a classical heat capacity would give −1. The value at 50 K hangs on few modes, and is the least sure.

With the heat capacity C, the mean conductivity gives the diffusivity κ/C, which sets how fast a change of temperature spreads, and the effusivity √(κC), which sets how much heat a surface takes up.

| T (K) | κ (W/(m K)) | C (MJ/(m³ K)) | Diffusivity (mm²/s) | Effusivity (W √s/(m² K)) |
| --- | --- | --- | --- | --- |
| 100 | 16.9 | 1.18 | 14.3 | 4460 |
| 300 | 5.20 | 2.28 | 2.28 | 3440 |
| 600 | 2.78 | 2.67 | 1.04 | 2720 |

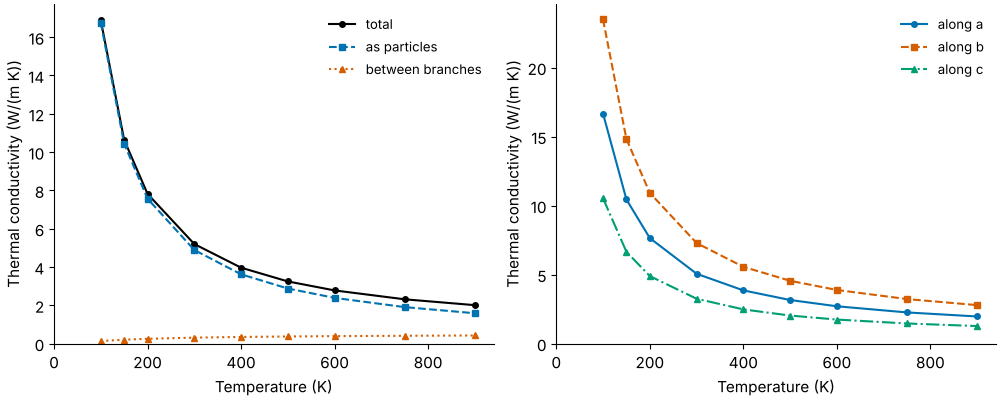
The lattice's thermal conductivity of S1, from the first run (on a mesh, with Lorentzian lines), as the mean over directions with its two parts (left), and in total along the conventional cell's axes (right).

### Which phonons carry it

| Frequency (THz) | Particle conductivity at 300 K (mW/(m K)) |
| --- | --- |
| 0.00 to 0.94 | 1030.7 |
| 0.94 to 1.88 | 1765.5 |
| 1.88 to 2.82 | 688.6 |
| 2.82 to 3.75 | 475.0 |
| 3.75 to 4.69 | 265.2 |
| 4.69 to 5.63 | 101.2 |
| 5.63 to 6.57 | 64.6 |
| 6.57 to 7.51 | 29.7 |
| 7.51 to 8.45 | 0.0 |
| 8.45 to 9.39 | 7.4 |
| 9.39 to 10.33 | 74.5 |
| 10.33 to 11.26 | 108.8 |
| 11.26 to 12.20 | 72.4 |
| 12.20 to 13.14 | 41.9 |
| 13.14 to 14.08 | 52.1 |
| 14.08 to 15.02 | 54.3 |
| 15.02 to 15.96 | 16.7 |
| 15.96 to 16.90 | 12.8 |
| 16.90 to 17.83 | 20.7 |
| 17.83 to 18.77 | 5.3 |

| Mean free path up to (nm) | Share of the particle conductivity |
| --- | --- |
| 0.48 | 0.4% |
| 0.96 | 1.8% |
| 1.9 | 7.9% |
| 3.9 | 16.3% |
| 7.7 | 26.7% |
| 15 | 44.1% |
| 31 | 59.3% |
| 62 | 77.0% |
| 124 | 87.9% |
| 247 | 96.5% |

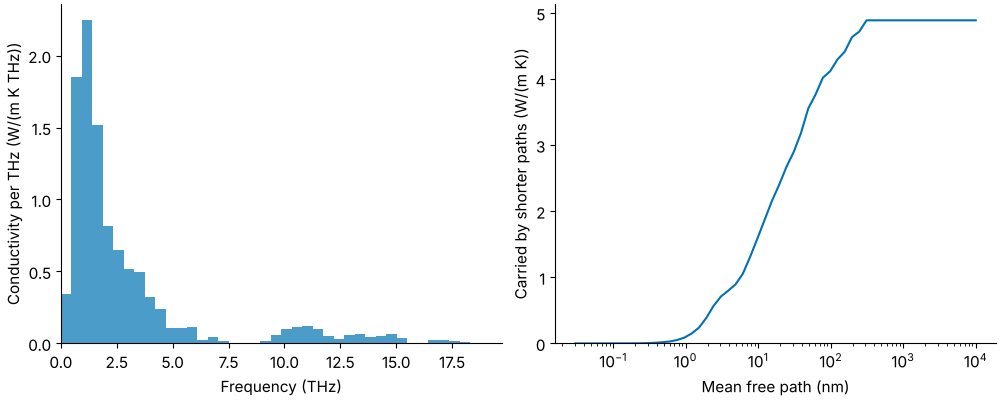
Which phonons of S1 carry the particle part of the conductivity at 300 K, by frequency (left) and accumulated over mean free path (right). Half of it comes from under 1.6 THz, and half from paths shorter than 20 nm.

Walls a distance L apart add a rate of about v/L to each mode. This is the mean conductivity with them, taking the terms between branches as unchanged, beside that of an isotopically pure crystal.

| T (K) | Large crystal | L = 10 nm | L = 30 nm | L = 100 nm | L = 1,000 nm | No isotopes |
| --- | --- | --- | --- | --- | --- | --- |
| 100 | 16.9 | 2.35 | 4.63 | 8.13 | 14.3 | 17.0 |
| 300 | 5.20 | 2.19 | 3.11 | 4.04 | 4.99 | 5.21 |
| 600 | 2.78 | 1.65 | 2.08 | 2.44 | 2.73 | 2.78 |

### Convergence

At 300 K, as means over directions in W/(m K):

| Run | Wave vectors | Range of the constants (Å) | As particles | Between branches | Total |
| --- | --- | --- | --- | --- | --- |
| Main | 350 | 5.36 | 4.888 | 0.311 | 5.198 |
| Coarser mesh | 168 | 5.36 | 3.995 | 0.745 | 4.739 |
| Coarser mesh and shorter range | 168 | 4.35 | 3.881 | 0.733 | 4.614 |

The bar below also uses the test against r²SCAN+rVV10 that was made for the thermal expansion, in which the potential's harmonic forces were 0.99 times DFT's, and its anharmonic ones 0.97 times.

The runs' differences give an error bar on the mean at 300 K. Where the finer mesh gives more, what a mesh misses is taken to go as its spacing. The particle part goes as the harmonic constants to the power 3.5, over the square of the cubic ones, and the coherence roughly as the root of the harmonic ones. Scaling each set to match DFT's forces gives the last two rows.

| Source | Arithmetic | Change (W/(m K)) |
| --- | --- | --- |
| Mesh, carried on to an endless one | (5.198 − 4.739)/(∛(350/168) − 1) | 1.656 |
| Range of the constants | 4.614 − 4.739 | −0.125 |
| The potential against DFT, in the particle part | 4.888 × (0.97²/0.99^3.5 − 1) | −0.124 |
| The potential against DFT, in the coherence | 0.311 × (1/√0.99 − 1) | 0.002 |

The root of the sum of their squares is 1.665 W/(m K).

A finite mesh misses the longest sound waves, and relaxation times treat collisions that keep the crystal momentum as if they resisted the flow. Both tend to make the value too low, and leaving out four-phonon scattering and defects makes it too high.

## The polymorph's values

At 300 K the mean is 5.2 ± 1.7 W/(m K). That bar is the mean's alone, and covers the mesh and the range of the third-order constants, and the potential's difference from DFT. It doesn't cover the harmonic supercell's size, four-phonon scattering, the shift of frequencies with temperature or defects, which may matter more.

At 300 K S1 conducts 5.06, 7.29 and 3.25 W/(m K) along its conventional axes a, b and c. Half of its particle part comes from mean free paths under 20 nm, and grains of 30 nm would bring the mean down to 3.11 W/(m K).

A screw axis or glide plane pairs bands on the zone's faces. Where the mesh has points there, their heat can be counted as coherence, so that share may be too high and the particle part too low. The total is hardly affected, but the figures for grains and free paths rest on the particle part. As relaxed in the potential, S1 has only the symmetry P1 within the tolerance used, so tensors' entries that DFT's Pnma forbids, and small differences between its equal sites, shouldn't be trusted. This potential isn't exactly invariant under rotation, so that need not be a real distortion. No separate long-range electric term is added to the phonons, so the splitting of longitudinal from transverse optical modes is missing at Γ and rough near it. The values are for a perfect crystal, and assume that the phase survives at each temperature.




Further known sources of error: the mesh of k-points or wave vectors.